# Molecular dynamics: survival, melting and thermal motion: BaTi4Ge8, polymorph S1 (part 1 of 2)

BaTi4Ge8 is treated as an alloy, with no charges.

Classical molecular dynamics in a learned interatomic potential, by velocity Verlet with stochastic rescaling of the velocities and of the cell, which sample the constant-temperature, constant-pressure ensemble. It asks whether the structure survives heat, where it melts, and how its atoms move. The nuclei are classical, which overstates the heat capacity and the expansion of light or stiffly bound atoms near room temperature, and understates their motion. The potential has no explicit electrons. The runs last tens of picoseconds in small boxes, so surviving them shows that nothing happens quickly, and says nothing of slow decomposition.

## The box

Relaxed again in the learned potential, the cell has 26 atoms, with a = 3.690, b = 7.282 and c = 17.973 Å, α = 90.0°, β = 95.9° and γ = 90.0°. Its volume is 18.479 Å³ per atom, 0.1% more than in r²SCAN+rVV10. This is the smallest cell with its shortest edges, and all directions below refer to it.

| Atom | Element | x | y | z |
| --- | --- | --- | --- | --- |
| 1 | Ti | 0.6423 | 0.5000 | 0.2847 |
| 2 | Ti | 0.4458 | 0.7480 | 0.8915 |
| 3 | Ti | 0.8920 | 0.5000 | 0.7840 |
| 4 | Ti | 0.0262 | 0.7506 | 0.0524 |
| 5 | Ti | 0.6397 | 0.0000 | 0.2795 |
| 6 | Ti | 0.4458 | 0.2520 | 0.8915 |
| 7 | Ti | 0.8860 | 0.0000 | 0.7719 |
| 8 | Ti | 0.0262 | 0.2494 | 0.0524 |
| 9 | Ge | 0.1630 | 0.7559 | 0.3260 |
| 10 | Ge | 0.9622 | 0.5000 | 0.9243 |
| 11 | Ge | 0.8258 | 0.6863 | 0.6516 |
| 12 | Ge | 0.7093 | 0.8210 | 0.4185 |
| 13 | Ge | 0.3725 | 0.7457 | 0.7449 |
| 14 | Ge | 0.5104 | 0.5000 | 0.0208 |
| 15 | Ge | 0.0851 | 0.5000 | 0.1701 |
| 16 | Ge | 0.5844 | 0.7494 | 0.1687 |
| 17 | Ge | 0.1630 | 0.2441 | 0.3260 |
| 18 | Ge | 0.9580 | 0.0000 | 0.9159 |
| 19 | Ge | 0.8258 | 0.3137 | 0.6516 |
| 20 | Ge | 0.7093 | 0.1790 | 0.4185 |
| 21 | Ge | 0.3725 | 0.2543 | 0.7449 |
| 22 | Ge | 0.5079 | 0.0000 | 0.0157 |
| 23 | Ge | 0.0837 | 0.0000 | 0.1673 |
| 24 | Ge | 0.5844 | 0.2506 | 0.1687 |
| 25 | Ba | 0.2483 | 0.5000 | 0.4966 |
| 26 | Ba | 0.2857 | 0.0000 | 0.5714 |

It was repeated 4×2×1 times, which gives 208 atoms and a box 14.6 Å wide at its narrowest. The time step was 3 fs, set by the lightest atom.

## Heating until it flows

Three independent runs began at 100 K and were heated at 20 K/ps at zero pressure, with the cell free to change size and shape. The first run's table has every element. Each row is a mean over 2 ps. An element's order is the projection of its 20 strongest Bragg amplitudes on those of the crystal at rest, Re Σ F(hkl) F₀(hkl)* / Σ |F₀(hkl)|². Vibration lowers it gently, and melting takes it to 0. Its move is the mean squared shift, in Å², of its atoms' mean positions since two rows before. The order counts as lost from where its mean over the atoms stays under 0.25, which sliding layers or turning groups can bring about too. The box flows from where every element's move stays over 1.5 Å².

| T (K) | Enthalpy (meV/atom) | V (Å³/atom) | Ti order | Ge order | Ba order | Mean order | Ti move | Ge move | Ba move |
| --- | --- | --- | --- | --- | --- | --- | --- | --- | --- |
| 120 | 0.0 | 18.527 | 0.99 | 0.99 | 0.99 | 0.99 | 0.00 | 0.00 | 0.00 |
| 160 | 9.9 | 18.598 | 0.99 | 0.99 | 0.99 | 0.99 | 0.00 | 0.00 | 0.00 |
| 199 | 19.7 | 18.593 | 0.99 | 0.99 | 0.99 | 0.99 | 0.00 | 0.00 | 0.00 |
| 239 | 31.7 | 18.615 | 0.99 | 0.98 | 0.99 | 0.98 | 0.00 | 0.00 | 0.00 |
| 279 | 42.4 | 18.674 | 0.99 | 0.98 | 0.99 | 0.98 | 0.00 | 0.00 | 0.00 |
| 319 | 53.2 | 18.699 | 0.98 | 0.98 | 0.98 | 0.98 | 0.00 | 0.00 | 0.00 |
| 358 | 65.2 | 18.744 | 0.98 | 0.97 | 0.98 | 0.98 | 0.00 | 0.00 | 0.00 |
| 398 | 72.9 | 18.785 | 0.98 | 0.97 | 0.98 | 0.97 | 0.00 | 0.00 | 0.00 |
| 438 | 83.8 | 18.824 | 0.98 | 0.97 | 0.97 | 0.97 | 0.00 | 0.00 | 0.00 |
| 478 | 93.2 | 18.782 | 0.98 | 0.97 | 0.97 | 0.97 | 0.00 | 0.00 | 0.00 |
| 518 | 104.0 | 18.888 | 0.97 | 0.97 | 0.98 | 0.97 | 0.00 | 0.00 | 0.00 |
| 557 | 118.7 | 18.891 | 0.97 | 0.96 | 0.97 | 0.96 | 0.00 | 0.00 | 0.00 |
| 597 | 125.2 | 18.909 | 0.97 | 0.96 | 0.97 | 0.96 | 0.00 | 0.00 | 0.00 |
| 637 | 135.1 | 19.012 | 0.96 | 0.95 | 0.96 | 0.96 | 0.00 | 0.00 | 0.00 |
| 677 | 156.4 | 18.972 | 0.96 | 0.95 | 0.96 | 0.96 | 0.00 | 0.00 | 0.00 |
| 716 | 161.7 | 18.978 | 0.96 | 0.95 | 0.96 | 0.95 | 0.00 | 0.00 | 0.00 |
| 756 | 170.8 | 19.162 | 0.96 | 0.94 | 0.95 | 0.95 | 0.00 | 0.00 | 0.00 |
| 796 | 182.9 | 19.060 | 0.95 | 0.93 | 0.95 | 0.94 | 0.00 | 0.00 | 0.00 |
| 836 | 198.0 | 19.184 | 0.95 | 0.93 | 0.95 | 0.94 | 0.00 | 0.00 | 0.00 |
| 876 | 206.0 | 19.159 | 0.95 | 0.93 | 0.95 | 0.94 | 0.00 | 0.00 | 0.01 |
| 915 | 217.0 | 19.161 | 0.94 | 0.92 | 0.93 | 0.93 | 0.00 | 0.00 | 0.01 |
| 955 | 213.8 | 19.224 | 0.94 | 0.93 | 0.94 | 0.93 | 0.00 | 0.00 | 0.00 |
| 995 | 237.9 | 19.317 | 0.94 | 0.93 | 0.94 | 0.93 | 0.00 | 0.00 | 0.01 |
| 1035 | 247.8 | 19.337 | 0.94 | 0.92 | 0.93 | 0.92 | 0.00 | 0.00 | 0.01 |
| 1074 | 256.1 | 19.369 | 0.94 | 0.91 | 0.93 | 0.92 | 0.00 | 0.00 | 0.00 |
| 1114 | 276.5 | 19.409 | 0.93 | 0.91 | 0.91 | 0.92 | 0.00 | 0.00 | 0.01 |
| 1154 | 284.9 | 19.332 | 0.92 | 0.91 | 0.93 | 0.91 | 0.00 | 0.00 | 0.01 |
| 1194 | 293.1 | 19.449 | 0.91 | 0.90 | 0.92 | 0.91 | 0.00 | 0.00 | 0.01 |
| 1234 | 307.1 | 19.548 | 0.92 | 0.89 | 0.93 | 0.90 | 0.00 | 0.00 | 0.01 |
| 1273 | 324.9 | 19.551 | 0.92 | 0.89 | 0.91 | 0.90 | 0.00 | 0.00 | 0.01 |
| 1313 | 328.2 | 19.517 | 0.91 | 0.88 | 0.91 | 0.89 | 0.00 | 0.00 | 0.01 |
| 1353 | 345.5 | 19.542 | 0.89 | 0.88 | 0.90 | 0.88 | 0.00 | 0.01 | 0.03 |
| 1393 | 360.1 | 19.780 | 0.90 | 0.87 | 0.87 | 0.88 | 0.00 | 0.01 | 0.04 |
| 1433 | 376.5 | 19.916 | 0.89 | 0.85 | 0.89 | 0.87 | 0.00 | 0.01 | 0.02 |
| 1472 | 389.2 | 19.865 | 0.89 | 0.86 | 0.89 | 0.87 | 0.01 | 0.01 | 0.04 |
| 1512 | 408.1 | 19.824 | 0.88 | 0.84 | 0.88 | 0.86 | 0.00 | 0.01 | 0.02 |
| 1552 | 411.1 | 19.868 | 0.88 | 0.85 | 0.91 | 0.86 | 0.01 | 0.01 | 0.02 |
| 1592 | 447.7 | 20.161 | 0.86 | 0.83 | 0.85 | 0.84 | 0.01 | 0.02 | 0.04 |
| 1631 | 479.8 | 20.263 | 0.85 | 0.81 | 0.85 | 0.83 | 0.01 | 0.01 | 0.02 |
| 1671 | 464.3 | 20.131 | 0.87 | 0.82 | 0.83 | 0.84 | 0.01 | 0.02 | 0.07 |
| 1711 | 455.3 | 20.035 | 0.87 | 0.83 | 0.87 | 0.85 | 0.01 | 0.02 | 0.04 |
| 1751 | 471.5 | 20.086 | 0.86 | 0.80 | 0.86 | 0.82 | 0.01 | 0.02 | 0.07 |
| 1791 | 491.6 | 20.222 | 0.85 | 0.81 | 0.85 | 0.83 | 0.01 | 0.02 | 0.04 |
| 1830 | 520.4 | 20.387 | 0.84 | 0.77 | 0.86 | 0.80 | 0.01 | 0.07 | 0.04 |
| 1870 | 534.6 | 20.615 | 0.82 | 0.76 | 0.82 | 0.78 | 0.04 | 0.17 | 0.08 |
| 1910 | 595.2 | 20.866 | 0.74 | 0.57 | 0.50 | 0.62 | 0.11 | 0.89 | 1.41 |
| 1950 | 665.5 | 21.704 | 0.56 | 0.35 | 0.35 | 0.42 | 0.62 | 3.26 | 2.23 |
| 1989 | 736.8 | 22.080 | 0.17 | 0.07 | 0.17 | 0.11 | 2.41 | 7.41 | 3.92 |
| 2029 | 780.3 | 22.603 | 0.02 | 0.01 | 0.02 | 0.01 | 5.90 | 11.88 | 9.23 |
| 2069 | 771.8 | 22.122 | 0.03 | 0.00 | 0.08 | 0.02 | 7.18 | 16.78 | 12.19 |
| 2109 | 794.8 | 22.754 | 0.01 | -0.01 | 0.09 | 0.00 | 8.96 | 17.48 | 11.22 |
| 2149 | 820.2 | 22.724 | 0.04 | 0.01 | 0.06 | 0.02 | 9.33 | 13.85 | 8.61 |

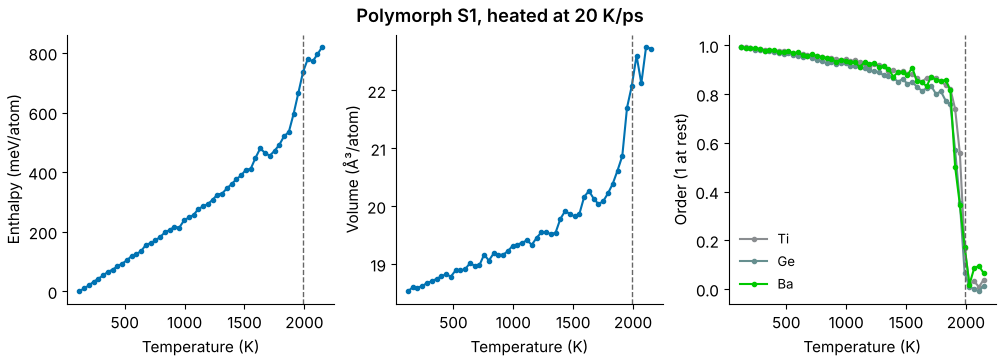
The enthalpy (from the first point), volume and each element's order as polymorph S1 is heated at 20 K/ps in the learned potential. The dashed line, at 1989 K, is where the order's mean over the atoms falls under 0.25 for good.

Heated at 20 K/ps, the crystal lost its order at about 1989 K and flowed from there. A perfect crystal with no surface superheats at this rate, so it would melt below where it flowed.



## The crystal beside its own melt

A second copy of the box was melted, and cooled to 1390 K. That melt and the crystal were each followed there for 8 ps at zero pressure. The enthalpy is from the crystal at rest. Errors are from five blocks, and are doubled, since blocks so short are correlated.

|  | Enthalpy (meV/atom) | V (Å³/atom) |
| --- | --- | --- |
| Crystal | 381.3 ± 9.1 | 19.671 ± 0.051 |
| Melt | 544.1 ± 19.4 | 21.296 ± 0.215 |

So the heat of melting at that temperature is 544.1 − 381.3 = 163 ± 21 meV per atom, and the volume changes by 21.296/19.671 − 1 = 8%. A melt that is thick at that temperature may not have had time to settle, which those errors leave out.

A surface takes away the barrier to melting, so such a melt was stacked on a slab of the crystal 36.1 Å thick, cut across the c axis where that leaves the least dipole. That gave 624 atoms, 56.4 Å long, with two interfaces of 228 Å². Copies settled for 4 ps at each temperature and then ran for 40 ps at zero pressure. Melting takes up heat and freezing gives it out, so the enthalpy shows which side grows. The table has it in meV per atom, from the mean of each run's first three values.

| Time (ps) | 1110 K | 1250 K | 1390 K | 1530 K | 1670 K | 1810 K |
| --- | --- | --- | --- | --- | --- | --- |
| 1 | 7.9 | -0.1 | -1.1 | -2.7 | 1.5 | 0.1 |
| 3 | 0.8 | 2.7 | 3.9 | -5.8 | 0.3 | -1.3 |
| 5 | -8.7 | -2.6 | -2.8 | 8.5 | -1.8 | 1.3 |
| 7 | -5.1 | -4.4 | 0.4 | -1.9 | 13.9 | 12.4 |
| 9 | 6.5 | -0.2 | 8.9 | 9.9 | 1.1 | 26.7 |
| 11 | -0.5 | -1.0 | 5.9 | 15.8 | 18.4 | 31.0 |
| 13 | -1.5 | -1.4 | 1.1 | 16.5 | 20.6 | 30.1 |
| 15 | -3.9 | -1.9 | 3.0 | 1.1 | 26.5 | 30.1 |
| 17 | -4.2 | -1.4 | 6.0 | 22.0 | 43.1 | 24.5 |
| 19 | -5.7 | -11.0 | 12.5 | 15.3 | 50.2 | 19.0 |
| 21 | -6.0 | -6.9 | 0.2 | 25.7 | 38.3 | 35.1 |
| 23 | -10.8 | -6.6 | 5.3 | 10.5 | 36.5 | 41.5 |
| 25 | -10.0 | -5.3 | 2.7 | 18.8 | 64.1 | 27.1 |
| 27 | -4.0 | 1.7 | 0.5 | 17.0 | 78.1 | 32.4 |
| 29 | -5.6 | 9.9 | 4.3 | 8.8 | 65.1 | 46.6 |
| 31 | -14.3 | 8.3 | 8.8 | 5.7 | 64.7 | 32.8 |
| 33 | -13.9 | 7.0 | 10.9 | 14.0 | 59.6 | 19.0 |
| 35 | -9.3 | 5.7 | 9.8 | 7.1 | 61.4 | 31.8 |
| 37 | -8.1 | 3.9 | 12.4 | 8.3 | 57.6 | 38.1 |
| 39 | -9.6 | 11.0 | 7.7 | 2.3 | 63.7 | 42.9 |

The mean of the last three values, over the heat of melting of 163 meV per atom, is the run's rise, which is about the share of the box that melted between those times. It misses what melted sooner, so it can be small in a hot run whose slab has gone. Its error is from the scatter between successive values, taken 1.6 times since they are correlated. The table also gives the share of each element's atoms in the slab that ended within 1.5 Å of where they began, and the share of the melt's atoms within 0.7 Å of the crystal's lattice, carried on beyond its faces, at the start and at the end. A run melts if its rise is over 6% and over twice its error. If instead no element kept 30% of its places, its slab counts as gone, by melting while it settled, provided that a colder run melted. Otherwise it has only left its places, as sliding would do too. It grows if half the melt ends on the lattice, or if the enthalpy fell by 6% and the share on the lattice rose by 10 points, since a cold melt also gives out heat by relaxing.

| T (K) | Rise (%) | Ti kept (%) | Ge kept (%) | Ba kept (%) | Melt on the lattice (%) | Verdict |
| --- | --- | --- | --- | --- | --- | --- |
| 1110 | -6 ± 3 | 100 | 97 | 100 | 18 to 33 | steady |
| 1250 | 4 ± 2 | 89 | 73 | 91 | 11 to 11 | steady |
| 1390 | 6 ± 3 | 88 | 70 | 53 | 15 to 4 | melts |
| 1530 | 4 ± 6 | 84 | 66 | 56 | 6 to 12 | steady |
| 1670 | 37 ± 6 | 6 | 4 | 3 | 7 to 4 | melts |
| 1810 | 23 ± 5 | 2 | 0 | 0 | 3 to 5 | melts |

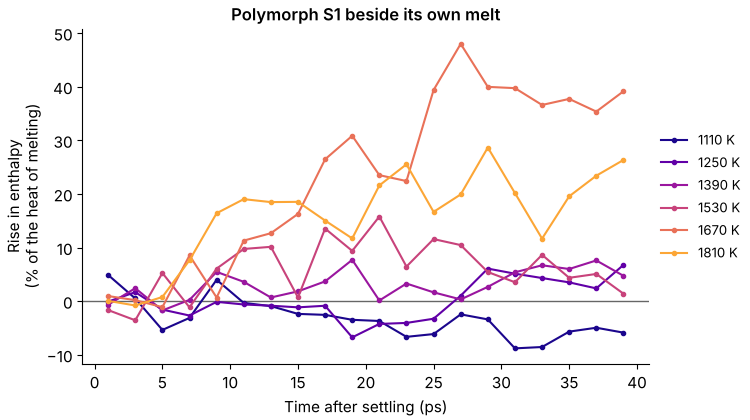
The enthalpy of a box of polymorph S1 and its melt against time, at 6 temperatures, from each run's start and as a share of the heat of melting. A rising line is melting, and a falling one is growth or a relaxing melt. A level line is a slab that neither melts nor grows, or one that has already gone.

Beside its own melt it melted from 1670 K, and at 1530 K did not clearly melt in 40 ps. It was never seen to grow, so the melting point may be well below 1670 K, and below runs in which the slab stood. A complex crystal grows far more slowly than it melts, and a slab this thin can melt a little below the bulk. This is melting to a liquid of the same composition, and a real sample may first split into other compounds, which takes longer than any of these runs.

## Runs at fixed temperatures

Independent runs began from the crystal at rest. Each settled for 10 ps and was measured for 20 ps at zero pressure, and then ran for 20 ps in its mean cell with a weak thermostat, so that the vibrations are undisturbed. The temperatures were chosen from the runs above. The enthalpy is measured from the crystal at rest, and errors are from five blocks.

| T set (K) | T found (K) | Enthalpy (meV/atom) | V (Å³/atom) | a (Å) | b (Å) | c (Å) | α (°) | β (°) | γ (°) |
| --- | --- | --- | --- | --- | --- | --- | --- | --- | --- |
| 300 | 310 | 81.3 ± 0.6 | 18.708 ± 0.008 | 3.706 ± 0.002 | 7.313 ± 0.004 | 18.045 ± 0.009 | 89.86 ± 0.06 | 95.92 ± 0.07 | 89.96 ± 0.02 |
| 600 | 595 | 158.4 ± 1.4 | 18.950 ± 0.023 | 3.717 ± 0.004 | 7.361 ± 0.007 | 18.104 ± 0.006 | 90.04 ± 0.07 | 95.89 ± 0.14 | 89.98 ± 0.05 |
| 900 | 916 | 248.3 ± 0.7 | 19.222 ± 0.012 | 3.738 ± 0.006 | 7.393 ± 0.008 | 18.189 ± 0.024 | 90.01 ± 0.09 | 96.06 ± 0.14 | 90.09 ± 0.02 |
| 1225 | 1222 | 339.5 ± 4.8 | 19.533 ± 0.027 | 3.774 ± 0.004 | 7.412 ± 0.007 | 18.251 ± 0.045 | 89.98 ± 0.17 | 95.75 ± 0.18 | 90.05 ± 0.03 |
| 1525 | 1540 | 443.0 ± 3.7 | 19.913 ± 0.037 | 3.799 ± 0.007 | 7.484 ± 0.018 | 18.313 ± 0.026 | 89.97 ± 0.17 | 95.92 ± 0.12 | 89.88 ± 0.19 |

A run that is still changing shows a drift. These are successive tenths of each measured stretch, as the enthalpy in meV per atom and V in Å³ per atom.

| Tenth | 300 K | 600 K | 900 K | 1225 K | 1525 K |
| --- | --- | --- | --- | --- | --- |
| 1 | 81.0, 18.725 | 166.6, 19.005 | 241.6, 19.177 | 355.4, 19.691 | 451.0, 20.083 |
| 2 | 79.3, 18.698 | 160.2, 19.065 | 255.1, 19.213 | 335.0, 19.464 | 441.0, 19.879 |
| 3 | 83.4, 18.682 | 159.1, 18.939 | 254.4, 19.239 | 347.8, 19.661 | 437.1, 19.823 |
| 4 | 82.4, 18.751 | 153.8, 18.902 | 237.1, 19.234 | 348.1, 19.518 | 440.1, 19.820 |
| 5 | 82.9, 18.662 | 156.5, 18.913 | 243.7, 19.295 | 330.0, 19.460 | 430.9, 19.914 |
| 6 | 81.4, 18.722 | 154.4, 18.906 | 255.9, 19.153 | 344.6, 19.532 | 431.0, 19.804 |
| 7 | 79.6, 18.731 | 158.5, 18.927 | 244.4, 19.257 | 344.3, 19.539 | 441.1, 19.972 |
| 8 | 83.2, 18.735 | 158.7, 18.929 | 253.9, 19.258 | 345.9, 19.574 | 455.6, 20.059 |
| 9 | 78.6, 18.679 | 156.0, 18.963 | 254.5, 19.241 | 329.0, 19.497 | 442.0, 19.810 |
| 10 | 81.2, 18.697 | 160.3, 18.954 | 242.5, 19.149 | 314.7, 19.397 | 460.8, 19.963 |

Straight lines were put through the runs at 300, 600, 900, 1225 and 1525 K. They take the two coldest runs, and further ones for as long as the framework stands, no element diffuses and the relaxed frame stays within 3 meV per atom of the coldest's (below). A line's slope is Σ (T − T̄) y / Σ (T − T̄)², where T is the temperature found and Σ (T − T̄)² = 953287 K². With y = ln V, the volume's expansion is 47.927/953287 = 50 ± 2 × 10⁻⁶/K. The same for a, b and c gives 21 ± 2, 17 ± 2 and 12 ± 1 × 10⁻⁶/K. With y the enthalpy in meV, the heat capacity is 279465/953287 = 0.2932 meV/K per atom, or 3.40 ± 0.07 k. The errors are from the blocks' errors, or from the points' scatter about the line where that is larger. These are means over that range with classical nuclei, and a classical harmonic crystal has exactly 3 k.

## Whether it survives

The last frame of each run was relaxed at 0 K, cell and all. A crystal that only vibrated returns to its starting energy, one that gathered defects ends above it, and an end below it is a lower structure or distortion that this box can hold. The framework counts as standing if the order's mean over the atoms is over 0.2 and some element's is over 0.3.

| T (K) | Ti order | Ge order | Ba order | Mean order | Relaxed energy (meV/atom) | Relaxed V (Å³/atom) | Atoms off their sites |
| --- | --- | --- | --- | --- | --- | --- | --- |
| 300 | 0.98 | 0.98 | 0.98 | 0.98 | 0.0 | 18.480 | 0 |
| 600 | 0.97 | 0.96 | 0.97 | 0.96 | 0.0 | 18.478 | 0 |
| 900 | 0.95 | 0.92 | 0.94 | 0.93 | 0.0 | 18.479 | 0 |
| 1225 | 0.93 | 0.90 | 0.93 | 0.91 | 0.0 | 18.479 | 0 |
| 1525 | 0.89 | 0.85 | 0.89 | 0.86 | 0.0 | 18.479 | 0 |

The framework stood for 50 ps at 300, 600, 900, 1225 and 1525 K. Relaxed at 0 K, the last frame from 300, 600, 900, 1225 and 1525 K returned to the starting structure. No element's own diffusion was resolved while the framework stood.

## Thermal motion

The atoms' paths were followed over the last 40 ps of each run.

The mean squared displacement of Ti, in Å²:

| Time (ps) | 300 K | 600 K | 900 K | 1225 K | 1525 K |
| --- | --- | --- | --- | --- | --- |
| 0.05 | 0.028 | 0.055 | 0.086 | 0.118 | 0.152 |
| 0.10 | 0.037 | 0.078 | 0.129 | 0.191 | 0.270 |
| 0.15 | 0.032 | 0.066 | 0.111 | 0.173 | 0.261 |
| 0.26 | 0.030 | 0.067 | 0.113 | 0.181 | 0.280 |
| 0.46 | 0.031 | 0.063 | 0.106 | 0.157 | 0.238 |
| 0.77 | 0.027 | 0.059 | 0.099 | 0.157 | 0.234 |
| 1.33 | 0.029 | 0.063 | 0.105 | 0.165 | 0.242 |
| 2.29 | 0.030 | 0.063 | 0.101 | 0.159 | 0.242 |
| 3.98 | 0.030 | 0.064 | 0.108 | 0.162 | 0.237 |
| 6.02 | 0.030 | 0.065 | 0.101 | 0.162 | 0.246 |
| 8.01 | 0.030 | 0.062 | 0.100 | 0.163 | 0.237 |
| 10.00 | 0.029 | 0.064 | 0.106 | 0.158 | 0.239 |
| 11.98 | 0.031 | 0.063 | 0.103 | 0.157 | 0.246 |
| 13.97 | 0.029 | 0.064 | 0.103 | 0.160 | 0.236 |
| 16.01 | 0.029 | 0.063 | 0.105 | 0.161 | 0.247 |

The mean squared displacement of Ge, in Å²:

| Time (ps) | 300 K | 600 K | 900 K | 1225 K | 1525 K |
| --- | --- | --- | --- | --- | --- |
| 0.05 | 0.022 | 0.043 | 0.066 | 0.089 | 0.115 |
| 0.10 | 0.048 | 0.095 | 0.152 | 0.212 | 0.284 |
| 0.15 | 0.052 | 0.106 | 0.176 | 0.258 | 0.363 |
| 0.26 | 0.045 | 0.096 | 0.159 | 0.244 | 0.370 |
| 0.46 | 0.038 | 0.076 | 0.132 | 0.197 | 0.315 |
| 0.77 | 0.037 | 0.077 | 0.129 | 0.199 | 0.305 |
| 1.33 | 0.040 | 0.083 | 0.138 | 0.211 | 0.316 |
| 2.29 | 0.041 | 0.082 | 0.132 | 0.204 | 0.319 |
| 3.98 | 0.038 | 0.085 | 0.139 | 0.201 | 0.313 |
| 6.02 | 0.039 | 0.081 | 0.132 | 0.205 | 0.320 |
| 8.01 | 0.040 | 0.082 | 0.133 | 0.199 | 0.308 |
| 10.00 | 0.037 | 0.080 | 0.137 | 0.206 | 0.311 |
| 11.98 | 0.041 | 0.081 | 0.139 | 0.204 | 0.321 |
| 13.97 | 0.036 | 0.081 | 0.139 | 0.196 | 0.299 |
| 16.01 | 0.038 | 0.080 | 0.137 | 0.201 | 0.302 |

The mean squared displacement of Ba, in Å²:

| Time (ps) | 300 K | 600 K | 900 K | 1225 K | 1525 K |
| --- | --- | --- | --- | --- | --- |
| 0.05 | 0.014 | 0.028 | 0.042 | 0.055 | 0.070 |
| 0.10 | 0.047 | 0.093 | 0.138 | 0.185 | 0.236 |
| 0.15 | 0.079 | 0.157 | 0.235 | 0.320 | 0.409 |
| 0.26 | 0.094 | 0.197 | 0.303 | 0.434 | 0.579 |
| 0.46 | 0.053 | 0.110 | 0.190 | 0.296 | 0.494 |
| 0.77 | 0.061 | 0.128 | 0.192 | 0.267 | 0.384 |
| 1.33 | 0.056 | 0.119 | 0.195 | 0.297 | 0.462 |
| 2.29 | 0.058 | 0.125 | 0.214 | 0.307 | 0.450 |
| 3.98 | 0.059 | 0.132 | 0.210 | 0.288 | 0.435 |
| 6.02 | 0.062 | 0.125 | 0.201 | 0.287 | 0.459 |
| 8.01 | 0.068 | 0.133 | 0.187 | 0.291 | 0.426 |
| 10.00 | 0.056 | 0.132 | 0.219 | 0.327 | 0.471 |
| 11.98 | 0.066 | 0.133 | 0.198 | 0.275 | 0.462 |
| 13.97 | 0.060 | 0.126 | 0.200 | 0.286 | 0.409 |
| 16.01 | 0.057 | 0.125 | 0.191 | 0.281 | 0.448 |

U is the variance of an atom's position along one direction, for the atoms that kept to one site, with their mean position over each picosecond within 1 Å of it, and B = 8π²U is the thermal factor that diffraction would measure. Their errors are from the scatter among copies of one site, and from how far the run was off its temperature, and are doubled, since the copies don't move independently. The counts and the furthest move compare an atom's mean position in the last picosecond with that in the first, so they leave out vibration and fast turning. D is a sixth of the slope of the mean squared displacement, between a tenth and four tenths of the run. It is resolved if it's over three times its error, from resampling the atoms, and ten atoms went beyond 2 Å, or if it's over twice its error and five went beyond 6 Å. The element then diffuses if two went beyond 6 Å, and otherwise D is an upper limit. Short of that, it changes place if any atom went beyond 2 Å, and strays if over a quarter of its atoms didn't keep to one site. Otherwise it vibrates, off its site if half its atoms ended over 0.5 Å from any.
